# The statistical mechanics of Rb3SrCaCdCl9

The nominal charges in Rb3SrCaCdCl9 are Rb +1, Sr +2, Ca +2, Cd +2 and Cl -1. This works out the orderings within each of its polymorphs, which polymorph is lowest at each temperature, and whether it would split into other compounds. These energies come from a learned interatomic potential, not from DFT, and are for static structures at zero pressure. Heights are in meV per atom above the lowest state that the search found. A structure is given by its space group, its conventional cell in Å and degrees, and one atom of each site, with its Wyckoff position and fractional coordinates. Wave vectors and meshes refer to the primitive cell that was calculated, which isn't always the one printed. An atom's neighbours are those within 1.2 times the distance of its nearest, with each distance scaled by the two atoms' covalent radii, and any within the sum of those radii.

## Exchanges

The energy in eV to exchange two atoms and relax, from the cheapest to the dearest exchange tried:
In S1, in a cell of 60 atoms: Ca with Rb, 1.16 to 1.67; Ca with Sr, 0.00 to 0.10; Ca with Cd, 0.01 to 0.06; Rb with Sr, 0.61 to 0.79; Rb with Cd, 1.51 to 1.99; Sr with Cd, 0.10 to 0.12.
In S5, in a cell of 60 atoms: Ca with Rb, 1.12 to 1.67; Ca with Sr, 0.01 to 0.03; Ca with Cd, 0.02 to 0.04; Rb with Sr, 0.71 to 1.09; Rb with Cd, 1.14 to 1.95; Sr with Cd, 0.01 to 0.09.
In S692, in a cell of 60 atoms: Ca with Rb, 0.98 to 1.52; Ca with Sr, -0.05 to 0.05; Ca with Cd, -0.03 to 0.02; Rb with Sr, 0.65 to 1.04; Rb with Cd, 1.06 to 1.59; Sr with Cd, -0.08 to 0.01.
In S733, in a cell of 60 atoms: Ca with Rb, 1.18 to 1.58; Ca with Sr, -0.03 to 0.04; Ca with Cd, -0.03 to 0.02; Rb with Sr, 0.83 to 1.10; Rb with Cd, 1.16 to 1.59; Sr with Cd, -0.02 to 0.04.
In S878, in a cell of 60 atoms: Ca with Rb, 1.02 to 1.86; Ca with Sr, 0.04 to 0.10; Ca with Cd, 0.02 to 0.04; Rb with Sr, 0.65 to 0.97; Rb with Cd, 1.39 to 2.05; Sr with Cd, 0.11 to 0.20.
In S1440, in a cell of 60 atoms: Ca with Rb, 0.47 to 1.13; Ca with Sr, -0.56 to -0.06; Ca with Cd, -0.61 to -0.20; Rb with Sr, 0.44 to 1.15; Rb with Cd, 0.47 to 1.38; Sr with Cd, -0.69 to -0.23.

## Framework F1

Framework F1 was taken from state S1. In its cell of 60 atoms, Ca, Sr and Cd share sites, which gives 34650 arrangements. With the shared sites taken as alike it has space group Pnma, and 6 symmetry operations map the cell on itself. 3049 distinct ones were relaxed. A lattice cluster expansion proposed most of them, by importance sampling, but every energy is the potential's own.

The lowest ordering of F1:
P1; a 10.560, b 12.881, c 14.918, α 72.6, β 88.4, γ 66.5
Rb 0.449 0.136 0.610
Rb 0.629 0.816 0.932
Rb 0.702 0.512 0.736
Rb 0.889 0.191 0.057
Rb 0.118 0.805 0.940
Rb 0.292 0.489 0.263
Rb 0.364 0.176 0.069
Rb 0.541 0.864 0.385
Rb 0.784 0.476 0.276
Rb 0.964 0.152 0.597
Rb 0.040 0.851 0.399
Rb 0.211 0.523 0.728
Sr 0.664 0.167 0.830
Sr 0.665 0.166 0.337
Sr 0.000 0.498 0.502
Sr 0.332 0.833 0.663
Ca 0.833 0.831 0.165
Ca 0.999 0.498 0.998
Ca 0.331 0.834 0.166
Ca 0.499 0.499 0.002
Cd 0.833 0.829 0.669
Cd 0.496 0.504 0.497
Cd 0.166 0.164 0.836
Cd 0.164 0.169 0.328
Cl 0.385 0.630 0.823
Cl 0.593 0.828 0.714
Cl 0.433 0.104 0.852
Cl 0.881 0.643 0.104
Cl 0.515 0.371 0.674
Cl 0.896 0.636 0.624
Cl 0.815 0.964 0.984
Cl 0.464 0.682 0.554
Cl 0.898 0.227 0.815
Cl 0.748 0.503 0.955
Cl 0.429 0.699 0.050
Cl 0.948 0.695 0.843
Cl 0.048 0.305 0.156
Cl 0.248 0.495 0.044
Cl 0.111 0.775 0.184
Cl 0.532 0.321 0.443
Cl 0.189 0.025 0.010
Cl 0.569 0.296 0.959
Cl 0.473 0.641 0.320
Cl 0.119 0.346 0.897
Cl 0.555 0.890 0.147
Cl 0.404 0.172 0.285
Cl 0.103 0.358 0.380
Cl 0.612 0.371 0.180
Cl 0.718 0.958 0.494
Cl 0.930 0.160 0.378
Cl 0.766 0.436 0.515
Cl 0.206 0.986 0.773
Cl 0.850 0.698 0.345
Cl 0.227 0.979 0.274
Cl 0.149 0.298 0.662
Cl 0.790 0.019 0.224
Cl 0.228 0.565 0.482
Cl 0.071 0.834 0.621
Cl 0.769 0.025 0.710
Cl 0.280 0.035 0.501
Rb has 8 Cl at 3.21–3.76 Å; Sr has 6 Cl at 2.82–2.85 Å; Ca has 6 Cl at 2.69–2.75 Å; Cd has 6 Cl at 2.59–2.66 Å.
Volume 29.45 Å³/atom. Energy 0.0 meV/atom.

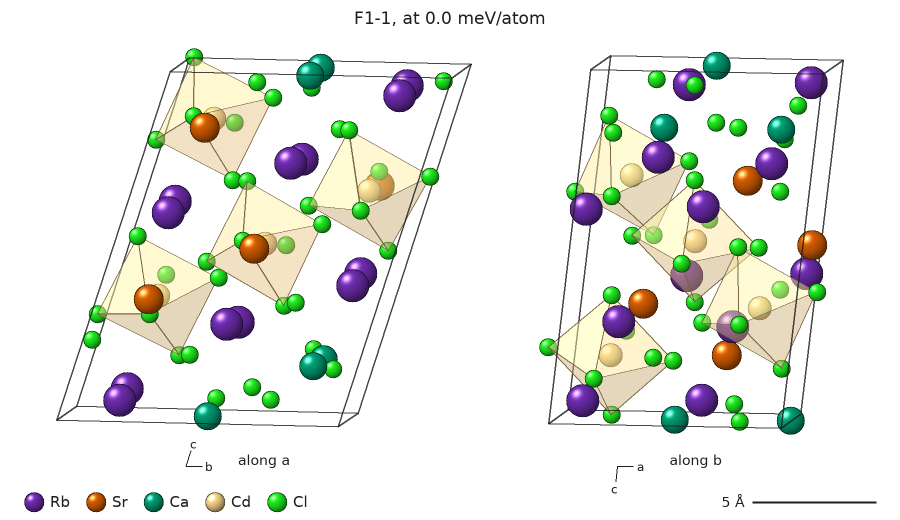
F1-1, at 0.0 meV/atom, seen along a (left) and along b (right), with its conventional cell outlined. Polyhedra are drawn round Cd, and the bonds of Rb, Sr and Ca are left out.

The special quasirandom structure of F1, relaxed:
P1; a 10.581, b 12.863, c 14.919, α 72.7, β 88.6, γ 66.5
Rb 0.448 0.148 0.598
Rb 0.628 0.804 0.928
Rb 0.689 0.529 0.726
Rb 0.871 0.191 0.058
Rb 0.124 0.801 0.945
Rb 0.296 0.485 0.269
Rb 0.381 0.173 0.074
Rb 0.556 0.836 0.407
Rb 0.771 0.477 0.281
Rb 0.954 0.165 0.593
Rb 0.042 0.838 0.405
Rb 0.220 0.542 0.709
Sr 0.003 0.499 0.996
Sr 0.664 0.168 0.831
Sr 0.167 0.167 0.830
Sr 0.168 0.162 0.338
Ca 0.834 0.829 0.170
Ca 0.334 0.827 0.169
Ca 0.666 0.169 0.330
Ca 0.829 0.837 0.659
Cd 0.499 0.501 0.001
Cd 0.996 0.503 0.498
Cd 0.328 0.830 0.670
Cd 0.494 0.502 0.498
Cl 0.382 0.645 0.823
Cl 0.578 0.824 0.703
Cl 0.456 0.085 0.844
Cl 0.872 0.643 0.110
Cl 0.516 0.366 0.668
Cl 0.905 0.635 0.608
Cl 0.816 0.969 0.990
Cl 0.426 0.685 0.566
Cl 0.879 0.247 0.815
Cl 0.737 0.503 0.950
Cl 0.440 0.687 0.057
Cl 0.939 0.708 0.840
Cl 0.057 0.289 0.147
Cl 0.260 0.502 0.048
Cl 0.112 0.770 0.185
Cl 0.556 0.320 0.435
Cl 0.189 0.022 0.021
Cl 0.552 0.314 0.949
Cl 0.471 0.637 0.327
Cl 0.160 0.358 0.887
Cl 0.557 0.884 0.156
Cl 0.416 0.182 0.286
Cl 0.084 0.376 0.386
Cl 0.620 0.362 0.173
Cl 0.709 0.974 0.482
Cl 0.910 0.161 0.382
Cl 0.764 0.460 0.517
Cl 0.202 0.971 0.766
Cl 0.861 0.689 0.353
Cl 0.245 0.951 0.291
Cl 0.135 0.314 0.638
Cl 0.788 0.018 0.231
Cl 0.224 0.550 0.478
Cl 0.082 0.840 0.621
Cl 0.763 0.038 0.703
Cl 0.289 0.015 0.524
Rb has 7 to 9 Cl at 3.18–3.89 Å (uncounted ones from 3.90); Sr has 6 Cl at 2.79–2.89 Å; Ca has 6 Cl at 2.67–2.77 Å; Cd has 6 Cl at 2.57–2.72 Å.
Volume 29.46 Å³/atom. Energy +2.8 meV/atom.

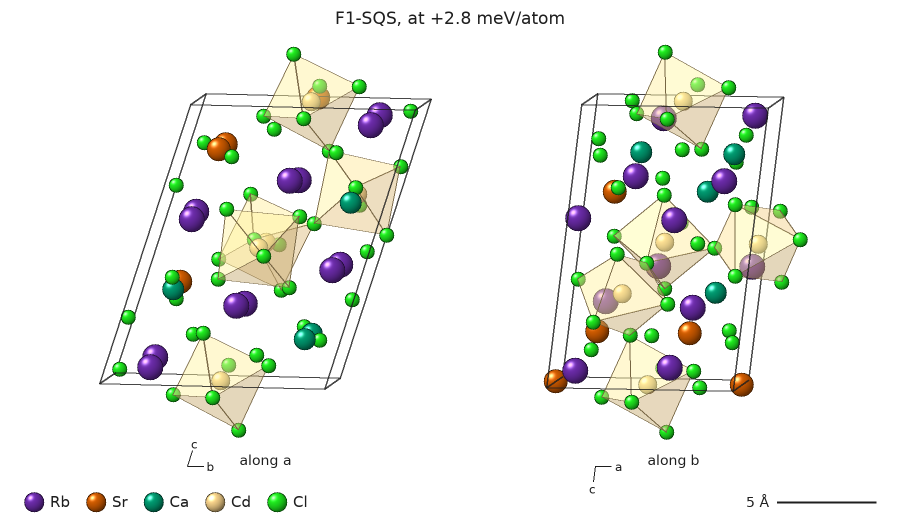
F1-SQS, at +2.8 meV/atom, seen along a (left) and along b (right), with its conventional cell outlined. Polyhedra are drawn round Cd, and the bonds of Rb, Sr and Ca are left out.

## Framework F2

Framework F2 was taken from state S5. In its cell of 60 atoms, Ca, Sr and Cd share sites, which gives 34650 arrangements. With the shared sites taken as alike it has space group Cmcm, and 12 symmetry operations map the cell on itself. 1388 distinct ones were relaxed. A lattice cluster expansion proposed most of them, by importance sampling, but every energy is the potential's own.

The lowest ordering of F2:
P-1; a 7.095, b 13.102, c 18.874, α 92.5, β 97.3, γ 100.3
Rb 2i 0.966 0.293 0.958
Rb 2i 0.371 0.375 0.381
Rb 2i 0.793 0.457 0.789
Rb 2i 0.701 0.041 0.705
Rb 2i 0.473 0.794 0.459
Rb 2i 0.868 0.874 0.875
Sr 2i 0.244 0.749 0.745
Sr 2i 0.243 0.249 0.745
Ca 2i 0.418 0.584 0.918
Ca 2i 0.420 0.084 0.917
Cd 2i 0.073 0.415 0.578
Cd 2i 0.921 0.085 0.423
Cl 2i 0.455 0.932 0.822
Cl 2i 0.387 0.239 0.010
Cl 2i 0.248 0.552 0.497
Cl 2i 0.278 0.512 0.039
Cl 2i 0.043 0.562 0.670
Cl 2i 0.410 0.393 0.650
Cl 2i 0.434 0.347 0.205
Cl 2i 0.894 0.325 0.126
Cl 2i 0.892 0.284 0.664
Cl 2i 0.785 0.590 0.155
Cl 2i 0.599 0.220 0.828
Cl 2i 0.073 0.107 0.841
Cl 2i 0.899 0.741 0.508
Cl 2i 0.757 0.055 0.996
Cl 2i 0.786 0.010 0.537
Cl 2i 0.926 0.847 0.693
Cl 2i 0.384 0.829 0.619
Cl 2i 0.271 0.081 0.650
Rb has 8 Cl at 3.19–3.52 Å; Sr has 6 Cl at 2.82–2.89 Å; Ca has 6 Cl at 2.68–2.77 Å; Cd has 6 Cl at 2.59–2.68 Å.
Volume 28.47 Å³/atom. Energy +0.2 meV/atom.

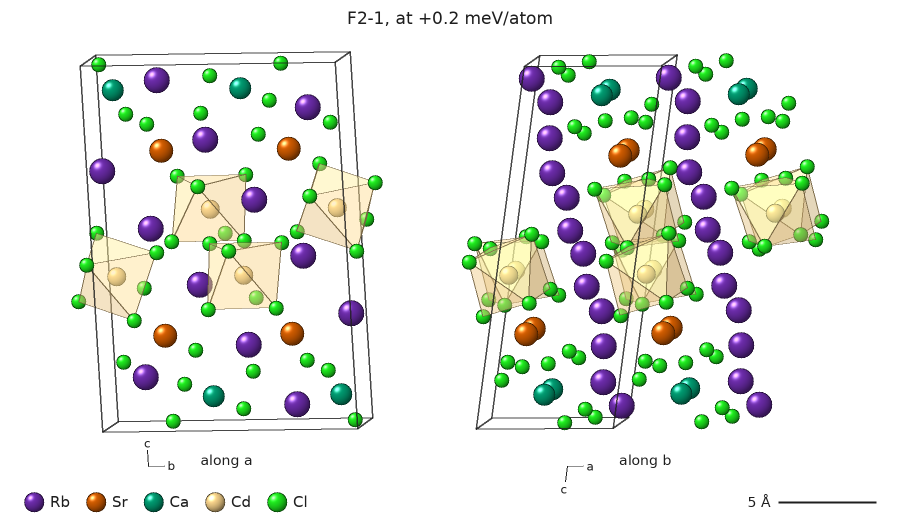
F2-1, at +0.2 meV/atom, seen along a (left) and along b (right), with its conventional cell outlined. Polyhedra are drawn round Cd, and the bonds of Rb, Sr and Ca are left out.

The special quasirandom structure of F2, relaxed:
P1; a 7.105, b 13.120, c 18.837, α 92.6, β 97.4, γ 100.3
Rb 0.969 0.288 0.958
Rb 0.368 0.374 0.375
Rb 0.627 0.629 0.619
Rb 0.038 0.710 0.043
Rb 0.792 0.454 0.792
Rb 0.696 0.041 0.708
Rb 0.470 0.796 0.458
Rb 0.869 0.881 0.877
Rb 0.137 0.128 0.125
Rb 0.533 0.201 0.541
Rb 0.299 0.963 0.294
Rb 0.206 0.539 0.213
Sr 0.419 0.582 0.917
Sr 0.241 0.759 0.747
Sr 0.756 0.752 0.251
Sr 0.077 0.413 0.581
Ca 0.591 0.410 0.085
Ca 0.582 0.924 0.083
Ca 0.250 0.241 0.750
Ca 0.756 0.251 0.256
Cd 0.419 0.087 0.918
Cd 0.919 0.082 0.417
Cd 0.920 0.586 0.418
Cd 0.076 0.918 0.576
Cl 0.452 0.939 0.829
Cl 0.393 0.236 0.008
Cl 0.250 0.561 0.489
Cl 0.280 0.504 0.045
Cl 0.738 0.483 0.965
Cl 0.731 0.454 0.500
Cl 0.622 0.768 0.993
Cl 0.031 0.571 0.679
Cl 0.431 0.381 0.662
Cl 0.448 0.342 0.207
Cl 0.897 0.319 0.133
Cl 0.905 0.269 0.675
Cl 0.790 0.588 0.154
Cl 0.213 0.399 0.840
Cl 0.588 0.217 0.831
Cl 0.094 0.680 0.874
Cl 0.566 0.660 0.790
Cl 0.086 0.108 0.842
Cl 0.944 0.432 0.328
Cl 0.897 0.742 0.507
Cl 0.750 0.060 0.994
Cl 0.785 0.011 0.535
Cl 0.214 0.988 0.461
Cl 0.246 0.953 0.003
Cl 0.114 0.250 0.484
Cl 0.555 0.076 0.180
Cl 0.928 0.897 0.158
Cl 0.923 0.852 0.692
Cl 0.380 0.832 0.620
Cl 0.401 0.784 0.171
Cl 0.268 0.086 0.652
Cl 0.725 0.918 0.347
Cl 0.105 0.716 0.333
Cl 0.620 0.176 0.376
Cl 0.059 0.154 0.299
Cl 0.587 0.609 0.346
Rb has 8 Cl at 3.18–3.57 Å; Sr has 6 Cl at 2.80–2.89 Å; Ca has 6 Cl at 2.69–2.78 Å; Cd has 6 Cl at 2.55–2.69 Å.
Volume 28.48 Å³/atom. Energy +1.1 meV/atom.

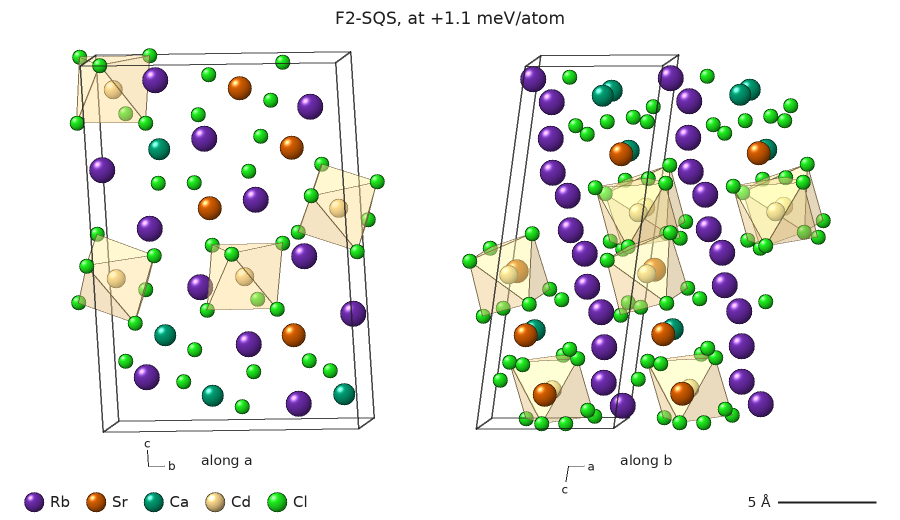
F2-SQS, at +1.1 meV/atom, seen along a (left) and along b (right), with its conventional cell outlined. Polyhedra are drawn round Cd, and the bonds of Rb, Sr and Ca are left out.

## Framework F3

Framework F3 was taken from state S878. In its cell of 60 atoms, Ca, Sr and Cd share sites, which gives 34650 arrangements. With the shared sites taken as alike it has space group C2/c, and 4 symmetry operations map the cell on itself. 1676 distinct ones were relaxed. A lattice cluster expansion proposed most of them, by importance sampling, but every energy is the potential's own.

At 300 K, kT = 0.02585 eV. For F3, the 10 largest terms g exp(−ΔE/kT), with ΔE in eV for the cell of 60 atoms above its lowest ordering, and g the number of arrangements that an ordering stands for:
37.17 × exp(−0.0470/0.02585) = 6.024
82.94 × exp(−0.0905/0.02585) = 2.499
2 × exp(−0.0000/0.02585) = 2
18.53 × exp(−0.0593/0.02585) = 1.866
4 × exp(−0.0199/0.02585) = 1.855
26.75 × exp(−0.0718/0.02585) = 1.666
4 × exp(−0.0239/0.02585) = 1.588
18.53 × exp(−0.0660/0.02585) = 1.442
4 × exp(−0.0268/0.02585) = 1.421
89.88 × exp(−0.1106/0.02585) = 1.247
The other 1666 orderings add 78.07.
Z = 99.68, so F = −kT ln Z = -0.1190 eV for the cell, or -1.98 meV/atom. The mean ΔE is 0.0966 eV, so S = ln Z + ⟨ΔE⟩/kT = 4.602 + 3.735 = 8.337 k for the cell, against ln 34650 = 10.453 k for a random arrangement.

At 900 K, kT = 0.07756 eV. For F3, the 10 largest terms g exp(−ΔE/kT), with ΔE in eV for the cell of 60 atoms above its lowest ordering, and g the number of arrangements that an ordering stands for:
82.94 × exp(−0.0905/0.07756) = 25.81
89.88 × exp(−0.1106/0.07756) = 21.6
37.17 × exp(−0.0470/0.07756) = 20.26
56.48 × exp(−0.1009/0.07756) = 15.39
44.59 × exp(−0.1028/0.07756) = 11.84
61.52 × exp(−0.1290/0.07756) = 11.66
45.37 × exp(−0.1065/0.07756) = 11.49
26.75 × exp(−0.0718/0.07756) = 10.6
48.14 × exp(−0.1195/0.07756) = 10.32
121 × exp(−0.1930/0.07756) = 10.05
The other 1666 orderings add 2889.
Z = 3038, so F = −kT ln Z = -0.6219 eV for the cell, or -10.37 meV/atom. The mean ΔE is 0.1690 eV, so S = ln Z + ⟨ΔE⟩/kT = 8.019 + 2.179 = 10.198 k for the cell, against ln 34650 = 10.453 k for a random arrangement.

For F3 against temperature: the mean energy and the free energy of the arrangements (meV/atom above the lowest state, without vibrations), their entropy and heat capacity (k per atom), the lowest ordering's share, and the Warren–Cowley parameters of nearest shared sites (Ca-Sr, Ca-Cd, Sr-Cd), which are negative where unlike neighbours are commoner than by chance. Where the atoms' sizes differ much, that shell can miss the longer bonds, and since the parameters are normalised by the overall composition they can then pass their usual bounds. An ordering's symmetry copies count as arrangements here. A random arrangement's entropy is 0.174 k per atom.
100 K: E +2.8, F +2.3, S 0.051, C 0.082, lowest 55%, α 0.09 0.21 -1.09; 7.0% rests on samples worth 2 independent ones
200 K: E +3.5, F +1.6, S 0.108, C 0.083, lowest 8.7%, α -0.21 0.13 -0.65; 44% rests on samples worth 14 independent ones
300 K: E +4.1, F +0.5, S 0.139, C 0.063, lowest 2.0%, α -0.20 0.06 -0.45; 66% rests on samples worth 62 independent ones
450 K: E +4.7, F -1.4, S 0.158, C 0.032, lowest 0.5%, α -0.15 0.01 -0.31; 78% rests on samples worth 212 independent ones
600 K: E +5.0, F -3.5, S 0.165, C 0.018, lowest 0.2%, α -0.13 -0.01 -0.24; 82% rests on samples worth 354 independent ones
750 K: E +5.2, F -5.6, S 0.168, C 0.011, lowest 0.1%, α -0.11 -0.03 -0.21; 84% rests on samples worth 445 independent ones
900 K: E +5.3, F -7.8, S 0.170, C 0.007, lowest 0.1%, α -0.11 -0.04 -0.19; 85% rests on samples worth 497 independent ones
1050 K: E +5.4, F -10.0, S 0.171, C 0.005, lowest under 0.05%, α -0.10 -0.04 -0.17; 85% rests on samples worth 527 independent ones
1200 K: E +5.5, F -12.3, S 0.172, C 0.004, lowest under 0.05%, α -0.10 -0.05 -0.16; 86% rests on samples worth 545 independent ones
1500 K: E +5.6, F -16.7, S 0.172, C 0.002, lowest under 0.05%, α -0.10 -0.05 -0.15; 86% rests on samples worth 562 independent ones
1800 K: E +5.6, F -21.2, S 0.173, C 0.002, lowest under 0.05%, α -0.09 -0.06 -0.14; 86% rests on samples worth 568 independent ones

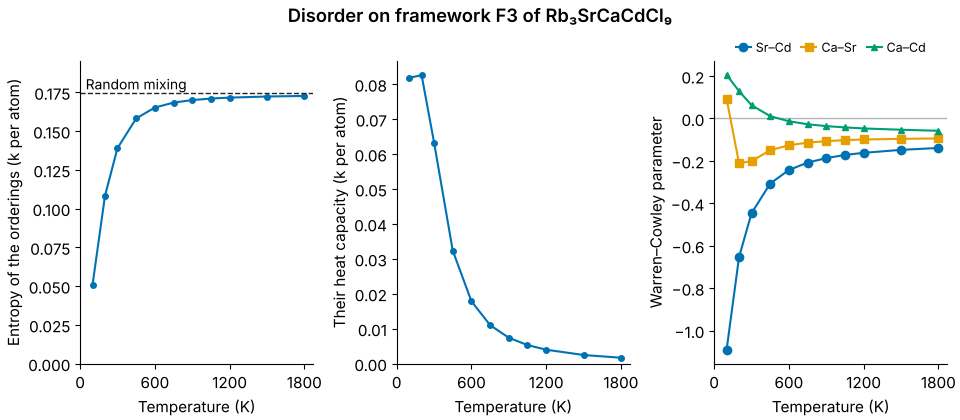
The orderings of framework F3 in equilibrium, without vibrations. Their entropy is 0.139 k per atom at 300 K and 0.170 at 900 K, against 0.174 for random mixing. A negative Warren–Cowley parameter means that unlike neighbours are commoner than by chance.

The lowest ordering of F3:
Cc; a 38.776, b 7.550, c 12.783, α 90.0, β 108.6, γ 90.0
Rb 4a 0.132 0.303 0.380
Rb 4a 0.368 0.810 0.126
Rb 4a 0.297 0.312 0.203
Rb 4a 0.037 0.689 0.454
Rb 4a 0.459 0.697 0.544
Rb 4a 0.210 0.204 0.792
Sr 4a 0.083 0.230 0.665
Sr 4a 0.417 0.250 0.339
Ca 4a 0.170 0.749 0.585
Ca 4a 0.252 0.247 0.496
Cd 4a 0.499 0.249 0.750
Cd 4a 0.333 0.751 0.415
Cl 4a 0.384 0.763 0.606
Cl 4a 0.375 0.560 0.338
Cl 4a 0.358 0.038 0.353
Cl 4a 0.027 0.469 0.679
Cl 4a 0.055 0.261 0.431
Cl 4a 0.033 0.951 0.652
Cl 4a 0.135 0.962 0.683
Cl 4a 0.140 0.466 0.656
Cl 4a 0.113 0.735 0.398
Cl 4a 0.210 0.535 0.499
Cl 4a 0.226 0.763 0.775
Cl 4a 0.197 0.039 0.513
Cl 4a 0.291 0.946 0.493
Cl 4a 0.306 0.463 0.477
Cl 4a 0.283 0.739 0.219
Cl 4a 0.443 0.261 0.572
Cl 4a 0.475 0.467 0.323
Cl 4a 0.461 0.951 0.339
Rb has 7 or 8 Cl at 3.23–3.72 Å; Sr has 6 Cl at 2.81–2.87 Å; Ca has 6 Cl at 2.67–2.73 Å; Cd has 6 Cl at 2.58–2.65 Å.
Volume 29.55 Å³/atom. Energy +2.5 meV/atom.

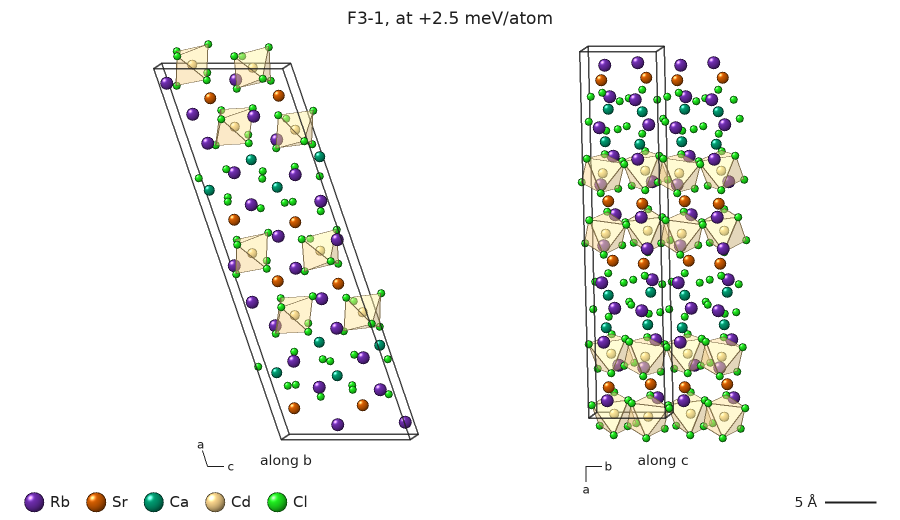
F3-1, at +2.5 meV/atom, seen along b (left) and along c (right), with its conventional cell outlined. Polyhedra are drawn round Cd, and the bonds of Rb, Sr and Ca are left out.

The special quasirandom structure of F3, relaxed:
P1; a 7.548, b 12.851, c 19.710, α 71.3, β 79.1, γ 89.9
Rb 0.823 0.382 0.740
Rb 0.556 0.127 0.261
Rb 0.988 0.197 0.401
Rb 0.335 0.444 0.931
Rb 0.752 0.530 0.086
Rb 0.020 0.796 0.579
Rb 0.440 0.877 0.735
Rb 0.179 0.635 0.257
Rb 0.605 0.715 0.405
Rb 0.734 0.965 0.926
Rb 0.161 0.049 0.087
Rb 0.419 0.292 0.579
Sr 0.004 0.503 0.497
Sr 0.921 0.084 0.661
Sr 0.853 0.660 0.830
Sr 0.248 0.751 0.002
Ca 0.317 0.175 0.832
Ca 0.665 0.838 0.171
Ca 0.584 0.413 0.330
Ca 0.745 0.246 0.006
Cd 0.421 0.586 0.663
Cd 0.504 0.991 0.495
Cd 0.161 0.335 0.170
Cd 0.084 0.923 0.332
Cl 0.620 0.616 0.226
Cl 0.832 0.333 0.244
Cl 0.315 0.351 0.275
Cl 0.565 0.667 0.944
Cl 0.784 0.430 0.891
Cl 0.066 0.637 0.935
Cl 0.184 0.681 0.730
Cl 0.676 0.655 0.714
Cl 0.375 0.401 0.776
Cl 0.657 0.501 0.585
Cl 0.467 0.777 0.550
Cl 0.164 0.518 0.613
Cl 0.355 0.501 0.416
Cl 0.851 0.484 0.381
Cl 0.543 0.209 0.435
Cl 0.174 0.547 0.120
Cl 0.007 0.315 0.065
Cl 0.479 0.325 0.089
Cl 0.139 0.117 0.234
Cl 0.394 0.858 0.279
Cl 0.925 0.845 0.249
Cl 0.008 0.159 0.932
Cl 0.322 0.951 0.881
Cl 0.495 0.179 0.941
Cl 0.602 0.166 0.725
Cl 0.109 0.190 0.733
Cl 0.842 0.891 0.782
Cl 0.253 0.010 0.601
Cl 0.005 0.274 0.540
Cl 0.742 0.995 0.575
Cl 0.763 0.979 0.388
Cl 0.250 0.992 0.418
Cl 0.020 0.733 0.432
Cl 0.705 0.058 0.117
Cl 0.417 0.843 0.088
Cl 0.919 0.826 0.059
Rb has 6 to 9 Cl at 3.20–3.88 Å (uncounted ones from 3.92); Sr has 6 Cl at 2.79–2.87 Å; Ca has 6 Cl at 2.66–2.76 Å; Cd has 6 Cl at 2.57–2.70 Å.
Volume 29.58 Å³/atom. Energy +5.9 meV/atom.

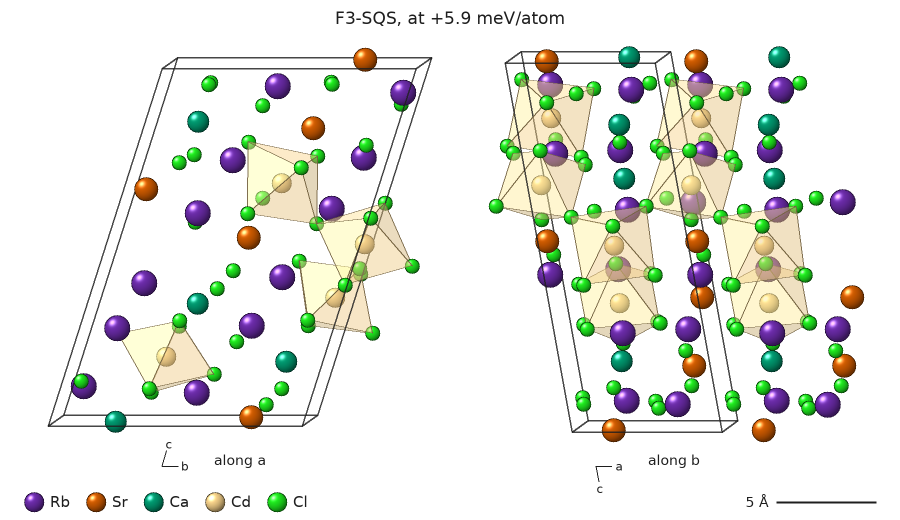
F3-SQS, at +5.9 meV/atom, seen along a (left) and along b (right), with its conventional cell outlined. Polyhedra are drawn round Cd, and the bonds of Rb, Sr and Ca are left out.

## Framework F4

Framework F4 was taken from state S1440. In its cell of 60 atoms, Ca, Sr and Cd share sites, which gives 34650 arrangements. With the shared sites taken as alike it has space group Cm, and 2 symmetry operations map the cell on itself. 1871 distinct ones were relaxed. A lattice cluster expansion proposed most of them, by importance sampling, but every energy is the potential's own.

At 300 K, kT = 0.02585 eV. For F4, the 10 largest terms g exp(−ΔE/kT), with ΔE in eV for the cell of 60 atoms above its lowest ordering, and g the number of arrangements that an ordering stands for:
24.89 × exp(−0.0244/0.02585) = 9.678
41.39 × exp(−0.0451/0.02585) = 7.226
28.02 × exp(−0.0380/0.02585) = 6.434
14.58 × exp(−0.0235/0.02585) = 5.884
17.42 × exp(−0.0295/0.02585) = 5.574
14.81 × exp(−0.0268/0.02585) = 5.261
31.57 × exp(−0.0467/0.02585) = 5.188
8.639 × exp(−0.0164/0.02585) = 4.574
15.64 × exp(−0.0319/0.02585) = 4.56
24.86 × exp(−0.0467/0.02585) = 4.087
The other 1861 orderings add 552.6.
Z = 611.1, so F = −kT ln Z = -0.1658 eV for the cell, or -2.76 meV/atom. The mean ΔE is 0.0746 eV, so S = ln Z + ⟨ΔE⟩/kT = 6.415 + 2.886 = 9.301 k for the cell, against ln 34650 = 10.453 k for a random arrangement.

At 900 K, kT = 0.07756 eV. For F4, the 10 largest terms g exp(−ΔE/kT), with ΔE in eV for the cell of 60 atoms above its lowest ordering, and g the number of arrangements that an ordering stands for:
146.1 × exp(−0.1246/0.07756) = 29.3
41.39 × exp(−0.0451/0.07756) = 23.13
66.52 × exp(−0.0832/0.07756) = 22.75
108.4 × exp(−0.1249/0.07756) = 21.65
77.63 × exp(−0.1001/0.07756) = 21.36
66.38 × exp(−0.0885/0.07756) = 21.21
65.85 × exp(−0.0890/0.07756) = 20.91
83.23 × exp(−0.1075/0.07756) = 20.81
46.72 × exp(−0.0647/0.07756) = 20.29
55.39 × exp(−0.0781/0.07756) = 20.23
The other 1861 orderings add 6711.
Z = 6932, so F = −kT ln Z = -0.6859 eV for the cell, or -11.43 meV/atom. The mean ΔE is 0.1143 eV, so S = ln Z + ⟨ΔE⟩/kT = 8.844 + 1.474 = 10.318 k for the cell, against ln 34650 = 10.453 k for a random arrangement.

For F4 against temperature: the mean energy and the free energy of the arrangements (meV/atom above the lowest state, without vibrations), their entropy and heat capacity (k per atom), the lowest ordering's share, and the Warren–Cowley parameters of nearest shared sites (Ca-Sr, Ca-Cd, Sr-Cd), which are negative where unlike neighbours are commoner than by chance. Where the atoms' sizes differ much, that shell can miss the longer bonds, and since the parameters are normalised by the overall composition they can then pass their usual bounds. An ordering's symmetry copies count as arrangements here. A random arrangement's entropy is 0.174 k per atom.
100 K: E +7.8, F +7.1, S 0.088, C 0.063, lowest 5.4%, α 0.11 0.19 -0.85; 40% rests on samples worth 12 independent ones
200 K: E +8.4, F +6.1, S 0.135, C 0.063, lowest 1.1%, α -0.04 0.07 -0.57; 72% rests on samples worth 93 independent ones
300 K: E +8.8, F +4.8, S 0.155, C 0.036, lowest 0.3%, α -0.07 0.01 -0.40; 84% rests on samples worth 263 independent ones
450 K: E +9.1, F +2.7, S 0.165, C 0.017, lowest 0.1%, α -0.08 -0.02 -0.29; 89% rests on samples worth 471 independent ones
600 K: E +9.3, F +0.6, S 0.169, C 0.010, lowest 0.1%, α -0.09 -0.04 -0.23; 91% rests on samples worth 573 independent ones
750 K: E +9.4, F -1.6, S 0.171, C 0.006, lowest under 0.05%, α -0.09 -0.05 -0.21; 92% rests on samples worth 623 independent ones
900 K: E +9.5, F -3.9, S 0.172, C 0.004, lowest under 0.05%, α -0.09 -0.05 -0.19; 92% rests on samples worth 649 independent ones
1050 K: E +9.5, F -6.1, S 0.173, C 0.003, lowest under 0.05%, α -0.09 -0.06 -0.17; 92% rests on samples worth 663 independent ones
1200 K: E +9.6, F -8.3, S 0.173, C 0.003, lowest under 0.05%, α -0.09 -0.06 -0.16; 93% rests on samples worth 670 independent ones
1500 K: E +9.6, F -12.8, S 0.173, C 0.002, lowest under 0.05%, α -0.09 -0.06 -0.15; 93% rests on samples worth 676 independent ones
1800 K: E +9.7, F -17.3, S 0.174, C 0.001, lowest under 0.05%, α -0.09 -0.07 -0.14; 93% rests on samples worth 677 independent ones

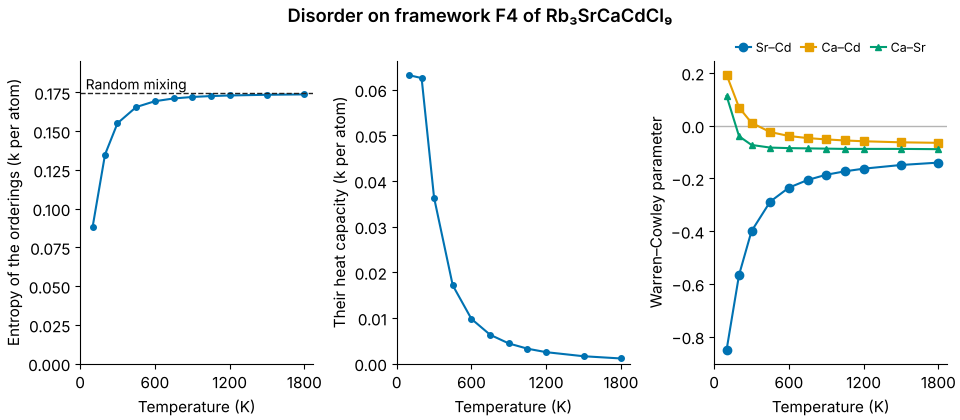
The orderings of framework F4 in equilibrium, without vibrations. Their entropy is 0.155 k per atom at 300 K and 0.172 at 900 K, against 0.174 for random mixing. A negative Warren–Cowley parameter means that unlike neighbours are commoner than by chance.

The lowest ordering of F4:
P1; a 10.405, b 12.103, c 16.457, α 82.3, β 71.6, γ 64.6
Rb 0.831 0.005 0.332
Rb 0.983 0.003 0.999
Rb 0.681 0.004 0.664
Rb 0.906 0.501 0.671
Rb 0.256 0.500 0.001
Rb 0.078 0.502 0.336
Rb 0.337 0.006 0.332
Rb 0.493 0.003 0.001
Rb 0.164 0.004 0.662
Rb 0.416 0.502 0.668
Rb 0.750 0.501 0.002
Rb 0.578 0.504 0.335
Sr 0.288 0.753 0.167
Sr 0.208 0.245 0.834
Sr 0.952 0.758 0.834
Sr 0.622 0.754 0.501
Ca 0.544 0.248 0.164
Ca 0.371 0.259 0.497
Ca 0.035 0.259 0.170
Ca 0.873 0.248 0.503
Cd 0.123 0.752 0.500
Cd 0.789 0.752 0.168
Cd 0.702 0.258 0.834
Cd 0.457 0.747 0.834
Cl 0.827 0.015 0.833
Cl 0.996 0.999 0.501
Cl 0.162 0.011 0.170
Cl 0.450 0.746 0.993
Cl 0.714 0.755 0.788
Cl 0.049 0.753 0.121
Cl 0.131 0.752 0.342
Cl 0.864 0.749 0.548
Cl 0.111 0.755 0.659
Cl 0.421 0.495 0.165
Cl 0.078 0.502 0.832
Cl 0.251 0.508 0.497
Cl 0.143 0.252 0.456
Cl 0.918 0.255 0.879
Cl 0.523 0.253 0.331
Cl 0.562 0.250 0.996
Cl 0.219 0.254 0.661
Cl 0.268 0.256 0.211
Cl 0.329 0.989 0.839
Cl 0.497 0.011 0.499
Cl 0.666 0.999 0.166
Cl 0.797 0.756 0.009
Cl 0.196 0.747 0.881
Cl 0.527 0.754 0.214
Cl 0.778 0.754 0.326
Cl 0.381 0.758 0.454
Cl 0.465 0.751 0.676
Cl 0.908 0.508 0.170
Cl 0.581 0.501 0.833
Cl 0.749 0.496 0.503
Cl 0.599 0.254 0.545
Cl 0.490 0.252 0.789
Cl 0.886 0.256 0.336
Cl 0.189 0.257 0.006
Cl 0.850 0.251 0.671
Cl 0.815 0.250 0.123
Rb has 8 Cl at 3.28–3.94 Å; Sr has 6 Cl at 2.79–2.83 Å; Ca has 6 Cl at 2.67–2.72 Å; Cd has 6 Cl at 2.56–2.69 Å.
Volume 29.60 Å³/atom. Energy +7.6 meV/atom.

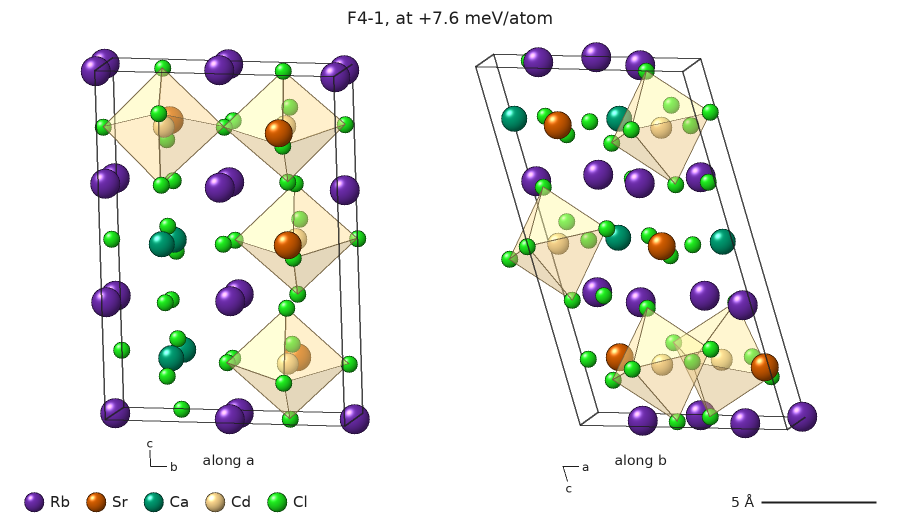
F4-1, at +7.6 meV/atom, seen along a (left) and along b (right), with its conventional cell outlined. Polyhedra are drawn round Cd, and the bonds of Rb, Sr and Ca are left out.

The special quasirandom structure of F4, relaxed:
P1; a 10.434, b 12.048, c 16.507, α 82.2, β 71.6, γ 64.6
Rb 0.828 0.003 0.337
Rb 0.998 0.002 0.997
Rb 0.678 0.003 0.651
Rb 0.923 0.498 0.660
Rb 0.255 0.513 0.017
Rb 0.083 0.508 0.343
Rb 0.331 0.003 0.331
Rb 0.497 0.003 0.000
Rb 0.187 0.003 0.624
Rb 0.412 0.508 0.660
Rb 0.726 0.492 0.019
Rb 0.572 0.499 0.342
Sr 0.214 0.249 0.827
Sr 0.955 0.756 0.827
Sr 0.783 0.759 0.167
Sr 0.045 0.247 0.166
Ca 0.622 0.754 0.503
Ca 0.705 0.256 0.836
Ca 0.454 0.750 0.836
Ca 0.871 0.252 0.503
Cd 0.295 0.748 0.169
Cd 0.127 0.751 0.493
Cd 0.531 0.257 0.170
Cd 0.376 0.255 0.493
Cl 0.816 0.011 0.855
Cl 0.995 0.001 0.492
Cl 0.192 0.989 0.163
Cl 0.435 0.734 0.007
Cl 0.718 0.761 0.777
Cl 0.064 0.765 0.133
Cl 0.144 0.756 0.334
Cl 0.866 0.746 0.535
Cl 0.102 0.768 0.651
Cl 0.409 0.503 0.178
Cl 0.098 0.503 0.798
Cl 0.251 0.503 0.496
Cl 0.149 0.247 0.460
Cl 0.924 0.263 0.885
Cl 0.517 0.251 0.335
Cl 0.555 0.269 0.007
Cl 0.241 0.240 0.651
Cl 0.270 0.264 0.217
Cl 0.323 0.994 0.857
Cl 0.509 0.005 0.493
Cl 0.637 0.017 0.165
Cl 0.796 0.738 0.997
Cl 0.187 0.743 0.885
Cl 0.506 0.743 0.218
Cl 0.770 0.751 0.339
Cl 0.387 0.759 0.460
Cl 0.462 0.765 0.668
Cl 0.907 0.503 0.171
Cl 0.585 0.503 0.824
Cl 0.744 0.503 0.508
Cl 0.595 0.259 0.536
Cl 0.500 0.244 0.777
Cl 0.887 0.253 0.339
Cl 0.201 0.270 0.997
Cl 0.865 0.239 0.668
Cl 0.798 0.238 0.133
Rb has 6 to 8 Cl at 3.22–3.92 Å (uncounted ones from 3.90); Sr has 6 Cl at 2.78–2.84 Å; Ca has 6 Cl at 2.66–2.75 Å; Cd has 6 Cl at 2.55–2.72 Å.
Volume 29.65 Å³/atom. Energy +10.0 meV/atom.

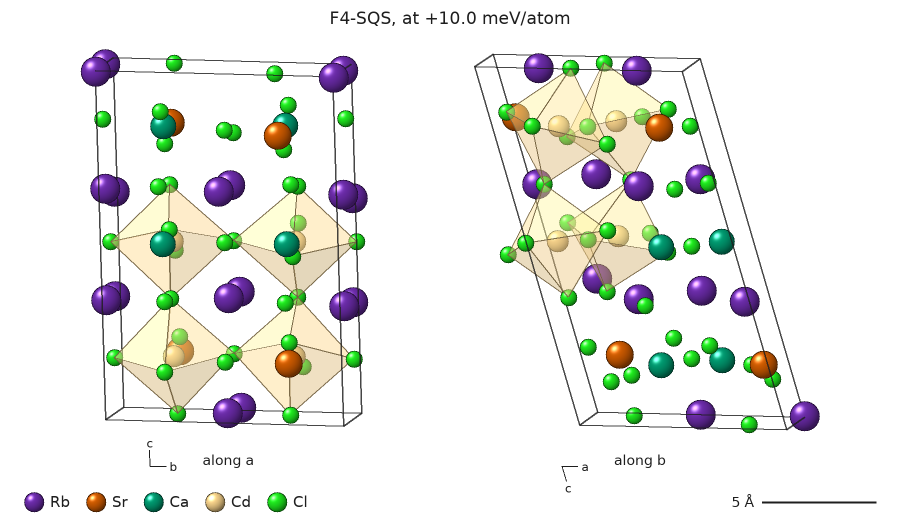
F4-SQS, at +10.0 meV/atom, seen along a (left) and along b (right), with its conventional cell outlined. Polyhedra are drawn round Cd, and the bonds of Rb, Sr and Ca are left out.

## Competing phases

290 phases of these elements were relaxed in the same potential. They are known or predicted structures, some with an element swapped. The lowest mixture of them with the composition Rb3SrCaCdCl9, by shares of the atoms, with formation energies in eV per atom:
0.1222 of Rb4CdCl6 (R-3c), -1.9563
0.2778 of RbCdCl3 (Pnma), -1.6690
0.3333 of RbCaCl3 (Pnma), -2.5163
0.2667 of RbSr2Cl5 (P21/c), -2.6595
The mixture's formation energy is -2.2507 and that of the lowest state of Rb3SrCaCdCl9 is -2.2326 eV per atom, so the crystal lies 18.1 meV/atom above the mixture at 0 K, without zero-point energy. At 0 K in this potential, Rb3SrCaCdCl9 is unstable against decomposition into Rb4CdCl6, RbCdCl3, RbCaCl3 and RbSr2Cl5. A competing phase that the list lacks would raise that height.

Other phases, with the space group that each started in, its formation energy in eV per atom and its height in meV per atom above that mixture's plane, which isn't unique, as the mixture has fewer phases than elements:
Cd (P63/mmc) 0.000, 0
RbCaCl3 (I4/mcm) -2.511, +6
RbCaCl3 (R3c) -2.511, +6
Cd (P63/mmc) 0.007, +7
Rb4CaCl6 (R-3c) -2.332, +10
Cd (R-3m) 0.015, +15
Rb3Cd2Cl7 (I4/mmm) -1.741, +16
Rb2CdCl4 (I4/mmm) -1.803, +16
Cd (Fm-3m) 0.017, +17
Rb4Cd3Cl10 (I4/mmm) -1.713, +18
SrCl2 (Fm-3m) -2.795, +19
Rb2SrCl4 (Pbam) -2.439, +22
Rb4Ca3Cl10 (I4/mmm) -2.453, +26
SrCl2 (P4/n) -2.788, +26
SrCl2 (Pnma) -2.788, +26
Rb3Ca2Cl7 (I4/mmm) -2.437, +26
RbCl (Fm-3m) -2.170, +26
RbCaCl3 (R3m) -2.490, +26
RbCdCl3 (Pm-3m) -1.642, +27
Rb2CdCl4 (Pbam) -1.791, +28
RbSrCl3 (P21/m) -2.539, +28
RbSrCl3 (Cmcm) -2.538, +29
Rb2CaCl4 (I4/mmm) -2.393, +31
Rb6SrCl8 (Fm-3m) -2.287, +32
Rb6CdCl8 (Fm-3m) -1.987, +33
SrCl2 (Pbca) -2.780, +34
Rb3CdCl5 (I4/mcm) -1.868, +35
Rb4SrCl6 (R-3c) -2.329, +36
Sr4CaCl10 (Immm) -2.759, +38
Rb2Ca3Cl8 (C2/m) -2.526, +39
Rb6CaCl8 (R-3) -2.262, +41
Rb2Cd3Cl8 (C2/m) -1.547, +41
Sr3CaCl8 (I4/mmm) -2.750, +43
Rb2CdCl4 (Pna21) -1.776, +44
RbCl (Pm-3m) -2.151, +45
Rb2CdCl4 (P21/m) -1.775, +45
RbSrCl3 (P4/mbm) -2.519, +48
RbCa2Cl5 (Immm) -2.548, +49
RbSrCl3 (R-3) -2.516, +50
SrCdCl4 (I41/a) -2.010, +56
RbCd2Cl5 (Cmcm) -1.478, +59
CaCl2 (Pbca) -2.667, +63
CaCl2 (Pbcn) -2.667, +63
Rb2Sr3Cl8 (C2/m) -2.558, +65
CaCl2 (Pnnm) -2.664, +66
CaCl2 (P42/mnm) -2.663, +67
SrCa2Cl6 (P-31m) -2.686, +72
CdCl2 (R-3m) -1.245, +72
CdCl2 (R-3m) -1.245, +73
SrCd2Cl6 (P-31m) -1.740, +76
Sr2CaCl6 (P42/mnm) -2.704, +82
SrCaCl4 (Cmmm) -2.690, +82
CaCd3Cl8 (R-3m) -1.586, +85
CaCd5Cl12 (C2/m) -1.468, +85
Rb2SrCl4 (I4/mmm) -2.370, +91
SrCd5Cl12 (C2/m) -1.470, +97
RbCd13 (Fm-3c) -0.065, +108
SrCaCl4 (P2/m) -2.660, +112
CdCl (I4/mmm) -0.850, +139
RbCd11 (I41/amd) -0.060, +142
Cd13Cl28 (P3m1) -1.183, +166
RbCd11 (Pm-3m) -0.027, +174
RbCd12 (I4/mmm) -0.011, +175
SrCd13 (Fm-3c) -0.115, +205
Sr6Cl13 (C2/c) -2.565, +205
SrCd11 (I41/amd) -0.152, +222
SrCd11 (Pm-3m) -0.152, +222
SrCd12 (I4/mmm) -0.123, +222
Ca6Cl13 (C2/c) -2.465, +225
Rb2Cd17 (R-3m) -0.024, +230
CaCd12 (I4/mmm) -0.090, +236
CaCd11 (Pm-3m) -0.117, +236
CaCd13 (Fm-3c) -0.061, +241
CaCd11 (I41/amd) -0.103, +250
Rb6Cl5 (C2/m) -1.930, +285
Sr2Cd17 (R-3m) -0.171, +302
Rb3Cd16 (P4/nnc) -0.072, +310
SrCaCd17 (R3m) -0.149, +310
RbCd7 (Immm) 0.009, +311
Ca2Cd17 (R-3m) -0.128, +318
Rb2Cd11 (Pm-3) 0.001, +372
Rb4Cl3 (R-3m) -1.833, +394
CaCd7 (Immm) -0.128, +402
SrCd7 (Immm) -0.156, +406
RbCd5 (P6/mmm) 0.017, +420
Ca2Cd11 (Pm-3) -0.202, +450
RbCd4 (I4/mmm) 0.009, +492
Rb5Cd19 (I4/m) -0.007, +496
Rb3Cd11 (Immm) 0.000, +517
SrCd5 (P6/mmm) -0.220, +528
CaCd5 (P6/mmm) -0.171, +535
CaCd5 (C2/m) -0.170, +536
CaCd5 (Cm) -0.170, +536
Rb2Cd7 (P-3m1) 0.014, +551
SrCd5 (Pnma) -0.194, +554
Ca7Cd31 (P-6m2) -0.216, +565
Sr7Cd31 (P-6m2) -0.238, +589
RbCd3 (R-3m) -0.009, +595
CaCd4 (C2/m) -0.231, +616
CaCd4 (Immm) -0.209, +638
SrCd4 (I4/mmm) -0.230, +668
Rb2Cd5 (C2/m) -0.020, +670
Ca3Cd11 (Immm) -0.234, +673
Rb3Cd8 (Immm) 0.029, +688
Sr3Cd11 (Immm) -0.272, +690
Ca2Cd7 (P-3m1) -0.220, +721
Sr2Cd7 (R-3m) -0.253, +745
CaCd3 (Pnma) -0.268, +791
SrCa2Cd9 (R-3m) -0.278, +802
RbCd2 (Imma) 0.006, +811
CaCd3 (Cmcm) -0.244, +815
CaCd3 (P63/mmc) -0.240, +819
CaCd3 (Fm-3m) -0.229, +830
SrCd3 (Pnma) -0.284, +838
CaCl4 (C2/m) -1.575, +854
SrCd3 (Cmcm) -0.250, +872
SrCd3 (Pmmn) -0.249, +873
Ca3Cd8 (Immm) -0.268, +888
SrCd3 (P63/mmc) -0.229, +893
SrCl4 (P-1) -1.581, +898
Sr3Cd8 (Immm) -0.273, +951
Rb3Cd5 (C2/m) 0.056, +961
Ca2Cd5 (Ibam) -0.241, +969
Rb2Cd3 (Cmce) 0.013, +979
RbCl3 (Pnma) -1.077, +1009
Rb3Cd4 (Cmcm) 0.016, +1050
Rb4Cd5 (P63/mmc) 0.011, +1084
CaCd2 (P63/mmc) -0.322, +1090
CaCd2 (Imma) -0.321, +1091
CaCd2 (P6/mmm) -0.317, +1096
SrCaCd4 (Imm2) -0.321, +1133
Sr2CaCd6 (P6/mmm) -0.307, +1161
SrCd2 (Imma) -0.332, +1164
SrCd2 (P6/mmm) -0.314, +1183
SrCd2 (C2/m) -0.314, +1183
SrCd2 (P63/mmc) -0.310, +1186
CdCl6 (P-1) -0.470, +1224
RbCd (R-3m) 0.023, +1230
RbCl4 (P1) -0.823, +1241
SrCl6 (Fddd) -1.019, +1317
Ca3Cd5 (Cmcm) -0.265, +1324
RbCl5 (Cm) -0.682, +1367
Ca2Cd3 (Immm) -0.285, +1409
Sr2Cd3 (Cmcm) -0.291, +1505
Rb2Cl13 (P-1) -0.437, +1598
RbCl8 (Cm) -0.369, +1656
CaCd (Pm-3m) -0.319, +1799
SrCa5Cd6 (Cmmm) -0.309, +1830
CaCd (Cmcm) -0.287, +1832
SrCa3Cd4 (P4/mmm) -0.305, +1845
SrCa2Cd3 (P4/mmm) -0.308, +1853
SrCaCd2 (Fm-3m) -0.298, +1883
Sr2CaCd3 (P4/mmm) -0.300, +1902
Sr3CaCd4 (P4/mmm) -0.299, +1914
Sr4CaCd5 (P4/mmm) -0.299, +1921
Sr5CaCd6 (Immm) -0.295, +1928
SrCd (Pm-3m) -0.298, +1947
SrCd (Pnma) -0.277, +1967
Cl2 (Cmce) 0.000, +1977
Cl2 (P42/ncm) 0.080, +2057
Ca6Cd5 (Immm) -0.246, +2065
Ca5Cd4 (C2/m) -0.235, +2118
Ca4Cd3 (R-3m) -0.211, +2210
Sr6Cd5 (Immm) -0.236, +2212
Sr5Cd4 (I4/mmm) -0.265, +2229
Sr5Cd4 (C2/m) -0.228, +2266
Ca3Cd2 (P42/mnm) -0.264, +2278
Ca3Cd2 (P4/mbm) -0.256, +2286
Sr4Cd3 (I4/mmm) -0.256, +2309
SrCa5Cd4 (P4/mmm) -0.245, +2322
Sr4Cd3 (R-3m) -0.202, +2363
Sr2CaCd2 (P4/mbm) -0.241, +2402
Ca5Cd3 (I4/mcm) -0.240, +2408
Rb (Fm-3m) 0.000, +2415
Rb (I4/mmm) 0.000, +2415
Rb (Im-3m) 0.001, +2416
Rb (P-1) 0.001, +2416
Sr3Cd2 (P4/mbm) -0.236, +2458
Sr5Cd3 (P4/mmm) -0.225, +2581
Sr5Cd3 (I4/mcm) -0.220, +2586
Ca2Cd (I4/mmm) -0.211, +2613
Ca2Cd (Pnma) -0.211, +2614
Ca2Cd (Cmcm) -0.169, +2656
SrCa3Cd2 (Pmc21) -0.206, +2661
SrCaCd (Pnma) -0.210, +2698
Sr2Cd (I4/mmm) -0.200, +2792
Ca7Cd3 (P63mc) -0.170, +2796
Sr2Cd (Cmcm) -0.148, +2844
Ca5Cd2 (Ibam) -0.151, +2875
Ca8Cd3 (P-1) -0.160, +2921
Ca3Cd (Cmcm) -0.161, +3017
Ca3Cd (Pnma) -0.152, +3025
Sr5Cd2 (C2/c) -0.150, +3056
SrCa2Cd (Cmcm) -0.157, +3083
Ca3Cd (P63/mmc) -0.082, +3095
Sr3Cd (Pnma) -0.134, +3232
Ca4Cd (I4/mmm) -0.123, +3266
Ca5Cd (P4/mmm) -0.102, +3428
Ca5Cd (C2/m) -0.078, +3453
Sr4Cd (I4/mmm) -0.112, +3479
Ca5Cd (Amm2) -0.035, +3495
Ca13Cd2 (P-1) -0.049, +3623
Sr5Cd (P4/mmm) -0.093, +3648
Sr5Cd (C2/m) -0.063, +3678
Sr5Cd (P-6m2) -0.031, +3710
Ca8Cd (I4/mmm) -0.016, +3749
Ca15Cd (P-6m2) 0.003, +3975
RbSr5 (P4/mmm) 0.049, +4192
Sr15Cd (P-6m2) 0.018, +4227
Ca (Fm-3m) 0.000, +4236
Ca (P63/mmc) 0.002, +4239
SrCa19 (P4/mmm) 0.002, +4252
Ca (Im-3m) 0.017, +4253
SrCa15 (P4/mmm) 0.003, +4255
SrCa11 (P4/mmm) 0.004, +4261
SrCa8 (I4/mmm) 0.005, +4269
Sr2Ca13 (P-1) 0.006, +4276
SrCa7 (Fm-3m) 0.009, +4277
SrCa5 (Pmmn) 0.006, +4285
SrCa11 (P6/mmm) 0.033, +4291
Sr3Ca13 (Amm2) 0.008, +4292
SrCa6 (R-3) 0.022, +4295
Sr2Ca7 (P-31m) 0.012, +4305
SrCa3 (P63/mmc) 0.009, +4309
SrCa3 (Pm-3m) 0.010, +4309
SrCa3 (I4/mmm) 0.010, +4309
Sr2Ca5 (C2/c) 0.011, +4320
SrCa3 (Fm-3m) 0.023, +4322
Sr3Ca7 (C2/m) 0.011, +4323
SrCa2 (C2/m) 0.010, +4331
SrCa2 (C2/c) 0.013, +4333
SrCa2 (P-62m) 0.015, +4336
Sr3Ca5 (Cmmm) 0.011, +4342
SrCa2 (C2/m) 0.027, +4347
Sr3Ca4 (Immm) 0.011, +4356
Sr5Ca7 (Pmm2) 0.015, +4356
Sr6Ca23 (Fm-3m) 0.070, +4358
Sr4Ca5 (I4/mmm) 0.012, +4360
SrCa (C2/m) 0.014, +4376
Sr2Ca3 (Fdd2) 0.042, +4380
Sr6Ca7 (R-3m) 0.028, +4380
Sr5Ca4 (I4/mmm) 0.010, +4387
SrCa (Pm-3m) 0.026, +4388
SrCa (P4/mmm) 0.026, +4388
Sr4Ca3 (Immm) 0.011, +4392
Sr7Ca5 (Cmmm) 0.012, +4395
Sr5Ca3 (Cmmm) 0.010, +4404
Sr3Ca2 (R-3m) 0.020, +4408
Sr2Ca (I4/mmm) 0.009, +4414
Sr2Ca (C2/m) 0.010, +4415
Sr7Ca3 (C2/m) 0.009, +4422
Sr5Ca2 (C2/m) 0.008, +4425
Sr8Ca3 (C2/m) 0.008, +4428
Sr2Ca (Cm) 0.026, +4431
Sr3Ca (I4/mmm) 0.008, +4434
Sr3Ca (Pm-3m) 0.008, +4434
Sr3Ca (P63/mmc) 0.008, +4434
Sr7Ca2 (P-31m) 0.010, +4443
Sr13Ca3 (Amm2) 0.006, +4448
Sr3Ca (Fm-3m) 0.023, +4449
Sr4Ca (R-3m) 0.012, +4450
Sr5Ca (Pmmn) 0.005, +4452
Sr7Ca (Fm-3m) 0.007, +4464
Sr8Ca (I4/mmm) 0.003, +4464
Sr9Ca (P4/mmm) 0.004, +4467
Sr10Ca (C2/m) 0.003, +4469
Sr11Ca (P4/mmm) 0.003, +4471
Sr13Ca2 (P-1) 0.020, +4475
Sr15Ca (P4/mmm) 0.002, +4475
Sr19Ca (P4/mmm) 0.002, +4478
Sr (Fm-3m) 0.000, +4489
Sr (P63/mmc) 0.002, +4491
Sr17Ca (Cmmm) 0.017, +4492
Sr (P63/mmc) 0.004, +4493
Sr (Im-3m) 0.014, +4503

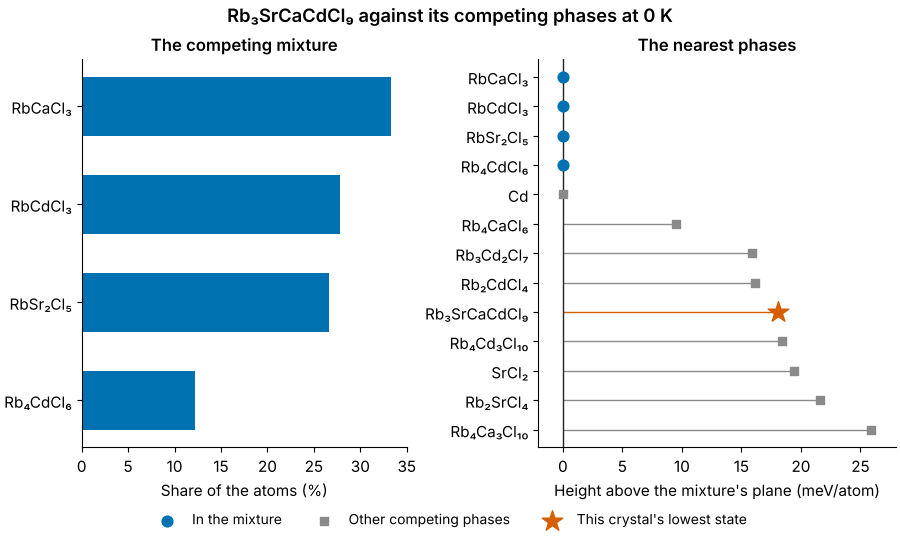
At 0 K the lowest state of Rb3SrCaCdCl9 lies 18.1 meV/atom above the lowest mixture of the competing phases that were tried, which by shares of the atoms is 33% RbCaCl3, 28% RbCdCl3, 27% RbSr2Cl5 and 12% Rb4CdCl6. On the right, the lowest form of each nearby phase is set against a plane through the mixture's energies. With fewer phases than elements that plane isn't unique, so the other phases' heights depend on its choice.

## The polymorphs against temperature

A polymorph is one ordered structure, or one framework with all its orderings, and states of nearly the same structure count as one. Its free energy is its static energy, with the free energy of its own orderings if it has any, plus harmonic vibrations, which for a framework are interpolated between those of up to three orderings. The symmetry copies of a framework's lowest ordering don't count as entropy in it. Polymorphs don't mix: at each temperature the crystal takes the one of lowest free energy. The harmonic estimate flatters floppy frameworks, above all when hot, and knows nothing of melting. Orderings are worked out for only a few frameworks at most, so any other polymorph has no entropy of mixing, and its free energy is an upper bound.

The polymorphs in order of free energy at 300 K, with the space group (at a tolerance of its own, so it can differ from the other tables') and the volume in Å³/atom of the lowest state, and the energy in meV per atom above the products: static, and then the free energy at 100, 300, 600 and 900 K:
F1, P1, 29.45: +18.1; +15.3, +8.6, +0.7, -6.8 (orderings of one framework)
F4, P1, 29.56: +23.2; +20.5, +9.3, -4.6, -17.4 (orderings of one framework; soft modes, so its free energy is rough)
F3, Cc, 29.55: +20.6; +18.6, +12.5, +5.3, -1.6 (orderings of one framework)
S1112, P1, 29.60: +24.0; +20.1, +12.9, +5.9, -0.4
S1117, P1, 29.59: +23.7; +20.3, +13.3, +6.7, +0.7 (its lowest state is S1105)
S1114, P1, 29.58: +24.0; +20.4, +13.5, +7.1, +1.4
S1119, P1, 29.61: +24.2; +20.5, +13.7, +7.3, +1.5
S1094, P1, 29.52: +22.8; +19.8, +13.9, +8.9, +4.5 (its lowest state is S1087)
S1102, P1, 29.50: +23.6; +20.4, +14.5, +9.5, +5.1
S1151, C2/m, 29.69: +25.6; +21.8, +14.7, +7.7, +1.4
S1202, P21, 29.66: +27.1; +23.1, +15.6, +8.2, +1.4
F2, P-1, 28.47: +18.2; +17.7, +15.7, +16.3, +17.4 (orderings of one framework)
S1242, C2, 29.78: +28.1; +24.0, +16.3, +8.6, +1.4
S891, P1, 28.17: +20.6; +20.6, +20.4, +24.1, +28.5
S1353, P1, 29.14: +34.9; +34.9, +35.2, +39.6, +44.6 (vibrations borrowed from the most alike state)
S1427, P21, 28.86: +37.5; +37.6, +38.0, +42.4, +47.5 (vibrations borrowed from the most alike state)

Would Rb3SrCaCdCl9 split into other compounds? At each temperature in K, its lowest polymorph, that polymorph's free energy in meV per atom above the products', so that it splits where this is positive, and the reaction:
0 (static): S1, +18.1; 6 Rb3SrCaCdCl9 → Rb4CdCl6 + 5 RbCdCl3 + 6 RbCaCl3 + 3 RbSr2Cl5
100: F1, +15.3; 6 Rb3SrCaCdCl9 → 5 RbCdCl3 + 3 RbSr2Cl5 + Rb4CdCl6 + 6 RbCaCl3
200: F1, +12.2; 6 Rb3SrCaCdCl9 → 5 RbCdCl3 + 3 RbSr2Cl5 + Rb4CdCl6 + 6 RbCaCl3
300: F1, +8.6; 6 Rb3SrCaCdCl9 → 5 RbCdCl3 + 3 RbSr2Cl5 + Rb4CdCl6 + 6 RbCaCl3
450: F4, +2.0; 2 Rb3SrCaCdCl9 → RbSr2Cl5 + 2 RbCaCl3 + Rb3Cd2Cl7
600: F4, -4.6; 2 Rb3SrCaCdCl9 → RbSr2Cl5 + 2 RbCaCl3 + Rb3Cd2Cl7
750: F4, -11.1; 2 Rb3SrCaCdCl9 → RbSr2Cl5 + 2 RbCaCl3 + Rb3Cd2Cl7
900: F4, -17.4; 2 Rb3SrCaCdCl9 → RbSr2Cl5 + 2 RbCaCl3 + Rb3Cd2Cl7

In this potential, at 100, 200 and 300 K Rb3SrCaCdCl9 is unstable, and would split into Rb4CdCl6, RbCaCl3, RbCdCl3 and RbSr2Cl5; at 450 and 600 K it is within 5 meV/atom of Rb3Cd2Cl7, RbCaCl3 and RbSr2Cl5, which is taken as too close to call; at 750 and 900 K it would not split into Rb3Cd2Cl7, RbCaCl3 and RbSr2Cl5. The products are the lowest mixture of the competing phases at each temperature, as ordered harmonic solids or ideal gases at 1 bar. There are no liquids, so a temperature at which a gas appears is rough. They form no solid solutions, which flatters a hot crystal. Nothing here says how fast it would split. Among the products at 0 K, RbCaCl3 came from a known structure with an element swapped.

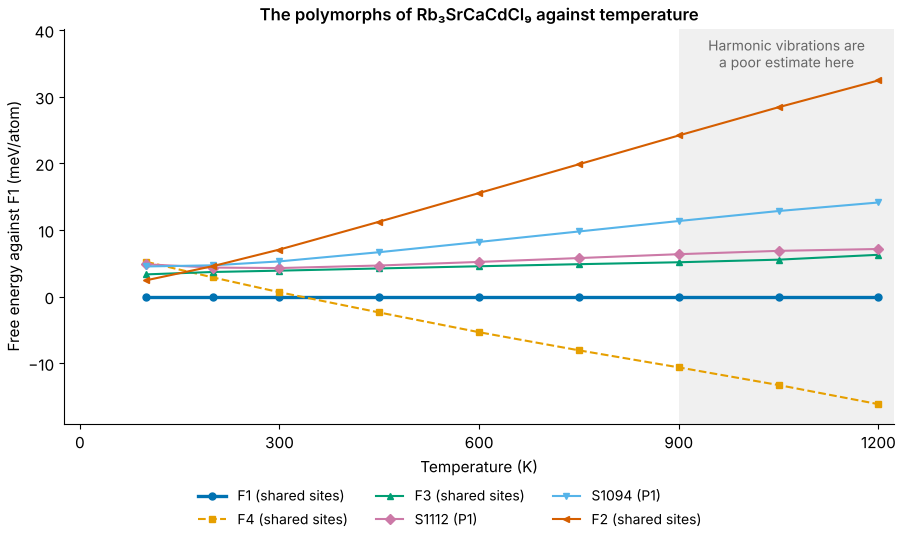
The free energies of the 6 polymorphs that come nearest to the lowest at some temperature up to 900 K, each with harmonic vibrations and any orderings of its own. The lowest is F1 from 100 to 300 K and F4 from 450 to 900 K. The next is F4 at 300 K, 0.7 meV/atom higher, and F1 at 900 K, 10.6 meV/atom higher. Dashed lines are rough: F4 owes much to soft modes, where the harmonic estimate is poor.

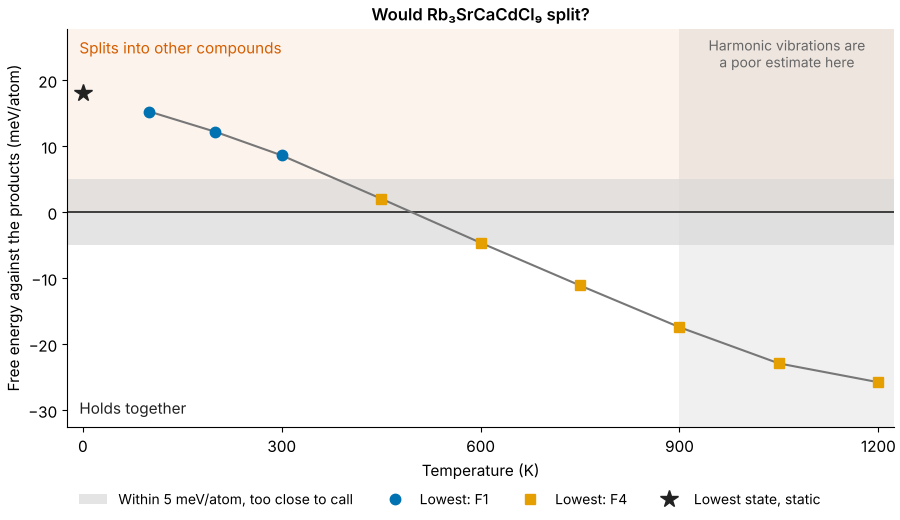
The free energy of the lowest polymorph against the lowest products at each temperature, in the learned potential with harmonic vibrations on both sides. It lies at +8.6 meV/atom at 300 K and -17.4 at 900 K. F4 owes much to soft modes, where the harmonic estimate is poor. The products are Rb4CdCl6, RbCaCl3, RbCdCl3 and RbSr2Cl5 at 300 K, and Rb3Cd2Cl7, RbCaCl3 and RbSr2Cl5 at 900 K. By 1200 K they are Rb3Cd2Cl7, Rb4Ca3Cl10, RbSrCl3 and CdCl2 gas. They form no solid solutions, and nothing is allowed to melt.
